# Inelastic neutron scattering: NaInAgHgO2, polymorph F1

The nominal charges in NaInAgHgO2 are Na +1, In +1, Ag +1, Hg +1 and O -2.

The phonons here are calculated in the learned interatomic potential that was used for the structure search.

A neutron that creates a phonon loses that phonon's energy, so the scattering at each momentum transfer Q maps the spectrum. For one mode of angular frequency ω and eigenvector e, the strength is |Σ b·exp(−Q·U·Q/2)·(Q·e)/√m|²·(n + 1)·ħ/(2ω). Σ runs over the primitive cell's N atoms, b is the natural element's coherent scattering length in pymatgen's table, U the atom's mean square displacement, m its mass and n the mode's occupation. The dynamical matrix is taken at Q with the atoms' positions in its phases, so e already holds the phase factor through which the atoms interfere. S(Q, E) is the sum of the strengths in an energy bin, averaged over the directions of Q, and divided by N and by the bin's width. Modes under 0.1 THz are left out.

Polymorph F1 is an ensemble of orderings. This covers ordering F1-1 (Cm, 36 atoms) and ordering F1-37 (Cm, 36 atoms), which stand for 70% and 28% of its weight at 300 K, each for itself and for any uncalculated orderings that are assigned to it.

## Ordering F1-1

The phonons are the learned potential's, from a supercell of 2628 atoms. In each of 40 shells of Q, 0.25 1/Å thick, 100 vectors were drawn at random. The table gives S(Q, E) in thousandths of fm² per meV and atom, averaged over ranges of Q in 1/Å. Empty rows are skipped. Below the optical modes the scattering comes from few of the vectors, and is the least sure. Warming fills the low modes, but its thermal factor also weakens every one-phonon line, so the warm spectrum can lie under the cold one at high energies.

| Energy (meV) | 20 K, Q 0 to 2 | 20 K, Q 2 to 4 | 20 K, Q 4 to 6 | 20 K, Q 6 to 8 | 20 K, Q 8 to 10 | 300 K, Q 2 to 10 |
| --- | --- | --- | --- | --- | --- | --- |
| 0.0 to 1.9 | 0.9 | 31.1 | 41.5 | 144.8 | 189.4 | 399.5 |
| 1.9 to 3.7 | 3.8 | 80.1 | 215.7 | 412.1 | 600.3 | 861.7 |
| 3.7 to 5.6 | 6.8 | 95.4 | 241.7 | 459.9 | 667.7 | 761.9 |
| 5.6 to 7.4 | 5.8 | 58.8 | 146.1 | 277.5 | 423.7 | 407.8 |
| 7.4 to 9.3 | 5.4 | 42.7 | 106.2 | 196.9 | 298.6 | 245.9 |
| 9.3 to 11.1 | 3.6 | 22.8 | 59.4 | 113.2 | 174.3 | 130.3 |
| 11.1 to 13.0 | 3.2 | 18.2 | 51.7 | 91.3 | 137.1 | 98.9 |
| 13.0 to 14.9 | 3.0 | 18.8 | 46.1 | 85.7 | 131.9 | 90.9 |
| 14.9 to 16.7 | 2.0 | 13.0 | 29.4 | 56.4 | 84.8 | 57.0 |
| 16.7 to 18.6 | 0.8 | 7.8 | 15.7 | 33.4 | 45.2 | 34.1 |
| 18.6 to 20.4 | 0.7 | 9.7 | 22.7 | 40.6 | 60.2 | 42.5 |
| 20.4 to 22.3 | 0.8 | 8.7 | 22.2 | 39.5 | 59.7 | 39.9 |
| 22.3 to 24.1 | 0.6 | 6.3 | 14.7 | 26.0 | 39.9 | 25.6 |
| 24.1 to 26.0 | 0.6 | 4.8 | 13.2 | 20.4 | 32.6 | 20.1 |
| 26.0 to 27.9 | 0.7 | 5.2 | 13.1 | 22.0 | 35.7 | 20.5 |
| 27.9 to 29.7 | 1.0 | 5.9 | 14.1 | 25.6 | 39.6 | 22.0 |
| 29.7 to 31.6 | 1.1 | 5.5 | 12.6 | 23.2 | 38.4 | 20.2 |
| 31.6 to 33.4 | 0.6 | 3.3 | 7.7 | 15.8 | 21.7 | 12.3 |
| 33.4 to 35.3 | 0.1 | 0.8 | 1.5 | 2.6 | 4.4 | 2.3 |
| 39.0 to 40.8 | 0.1 | 4.9 | 11.6 | 25.2 | 34.7 | 19.9 |
| 40.8 to 42.7 | 0.6 | 12.3 | 33.8 | 55.1 | 84.1 | 47.5 |
| 42.7 to 44.6 | 0.7 | 13.1 | 30.3 | 60.4 | 91.0 | 48.6 |
| 44.6 to 46.4 | 1.1 | 13.4 | 35.8 | 64.4 | 100.6 | 52.4 |
| 46.4 to 48.3 | 1.1 | 10.8 | 32.9 | 57.1 | 83.7 | 44.7 |
| 48.3 to 50.1 | 0.9 | 8.3 | 24.9 | 44.3 | 65.5 | 34.2 |
| 50.1 to 52.0 | 1.0 | 7.8 | 21.7 | 34.1 | 55.7 | 28.2 |
| 52.0 to 53.8 | 1.2 | 6.5 | 20.5 | 34.8 | 54.3 | 27.2 |
| 53.8 to 55.7 | 1.4 | 7.3 | 19.9 | 39.7 | 52.6 | 27.5 |
| 55.7 to 57.6 | 1.3 | 5.8 | 16.8 | 31.3 | 42.1 | 21.9 |
| 57.6 to 59.4 | 1.5 | 6.1 | 15.3 | 29.1 | 42.0 | 20.9 |
| 59.4 to 61.3 | 1.8 | 7.0 | 16.3 | 34.0 | 51.0 | 24.2 |
| 61.3 to 63.1 | 1.1 | 4.6 | 10.8 | 22.5 | 33.1 | 15.8 |
| 63.1 to 65.0 | 1.3 | 5.5 | 13.4 | 20.5 | 34.8 | 16.5 |
| 65.0 to 66.8 | 1.9 | 7.9 | 18.4 | 31.0 | 45.5 | 22.9 |
| 66.8 to 68.7 | 1.1 | 4.5 | 12.3 | 20.2 | 31.1 | 15.0 |
| 68.7 to 70.6 | 0.4 | 1.1 | 3.5 | 5.0 | 8.8 | 4.0 |
| 70.6 to 72.4 | 0.1 | 0.6 | 1.7 | 2.7 | 4.3 | 2.0 |

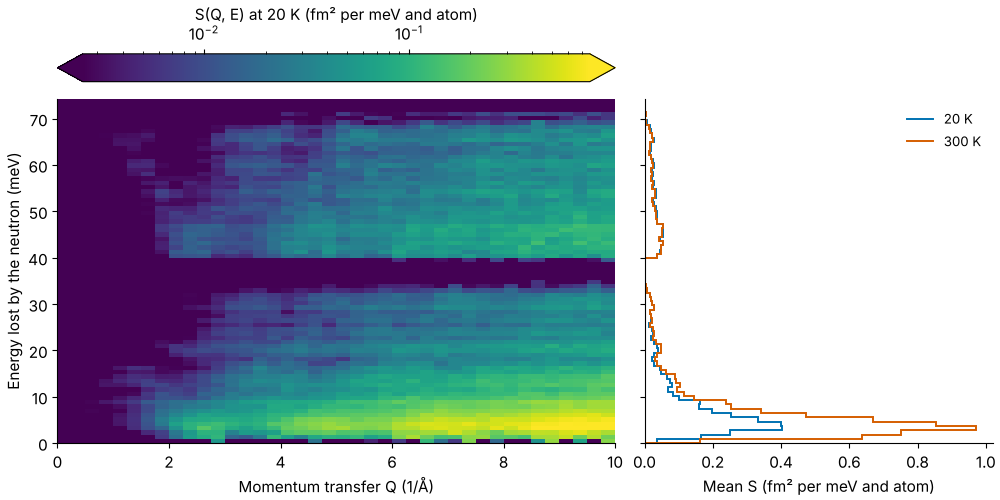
The coherent one-phonon scattering by a powder of ordering F1-1 at 20 K (left, on a logarithmic scale), and its mean over Q from 2 to 10 1/Å at two temperatures (right). The speckle comes from sampling 100 vectors in each shell of Q.

These are the peaks of the mean spectrum at 20 K. A peak is a bin, 0.93 meV wide, that stands over three combined standard errors above the dip between it and any higher one. The search starts after the first bin that lies wholly above 0.1 THz, and at most the ten highest are listed.

| Energy (meV) | THz | S (fm² per meV and atom) | Standard error of S over ten batches of directions |
| --- | --- | --- | --- |
| 3.2 | 0.79 | 0.4022 | ±0.0082 |
| 12.5 | 3.03 | 0.0809 | ±0.0020 |
| 20.0 | 4.83 | 0.0383 | ±0.0012 |
| 23.7 | 5.72 | 0.0241 | ±0.0006 |
| 29.2 | 7.07 | 0.0264 | ±0.0007 |
| 43.2 | 10.44 | 0.0532 | ±0.0011 |
| 46.9 | 11.34 | 0.0556 | ±0.0020 |
| 54.3 | 13.13 | 0.0344 | ±0.0009 |
| 59.9 | 14.48 | 0.0284 | ±0.0007 |
| 65.5 | 15.83 | 0.0282 | ±0.0014 |

## Ordering F1-37

The phonons are the learned potential's, from a supercell of 2628 atoms. In each of 40 shells of Q, 0.25 1/Å thick, 100 vectors were drawn at random. The table gives S(Q, E) in thousandths of fm² per meV and atom, averaged over ranges of Q in 1/Å. Empty rows are skipped. Below the optical modes the scattering comes from few of the vectors, and is the least sure. Warming fills the low modes, but its thermal factor also weakens every one-phonon line, so the warm spectrum can lie under the cold one at high energies.

| Energy (meV) | 20 K, Q 0 to 2 | 20 K, Q 2 to 4 | 20 K, Q 4 to 6 | 20 K, Q 6 to 8 | 20 K, Q 8 to 10 | 300 K, Q 2 to 10 |
| --- | --- | --- | --- | --- | --- | --- |
| 0.0 to 1.9 | 0.6 | 23.8 | 27.1 | 96.3 | 139.4 | 305.9 |
| 1.9 to 3.7 | 3.8 | 70.9 | 193.6 | 359.0 | 530.9 | 825.2 |
| 3.7 to 5.6 | 5.6 | 91.7 | 234.1 | 450.5 | 649.3 | 803.3 |
| 5.6 to 7.4 | 6.4 | 65.7 | 162.5 | 311.1 | 484.7 | 470.3 |
| 7.4 to 9.3 | 4.3 | 36.3 | 90.2 | 172.7 | 256.8 | 223.1 |
| 9.3 to 11.1 | 3.5 | 23.6 | 60.5 | 117.0 | 172.4 | 136.4 |
| 11.1 to 13.0 | 3.3 | 19.5 | 54.2 | 97.5 | 151.4 | 108.8 |
| 13.0 to 14.9 | 3.5 | 20.1 | 50.9 | 93.9 | 139.1 | 98.2 |
| 14.9 to 16.7 | 2.0 | 12.7 | 27.7 | 51.6 | 83.1 | 55.3 |
| 16.7 to 18.6 | 1.2 | 9.1 | 20.5 | 39.8 | 57.7 | 39.3 |
| 18.6 to 20.4 | 0.8 | 10.7 | 24.4 | 43.9 | 64.6 | 45.9 |
| 20.4 to 22.3 | 0.7 | 7.9 | 20.1 | 35.9 | 54.4 | 36.7 |
| 22.3 to 24.2 | 0.6 | 6.0 | 14.3 | 24.8 | 38.5 | 24.8 |
| 24.2 to 26.0 | 0.6 | 5.0 | 13.4 | 21.1 | 33.1 | 20.7 |
| 26.0 to 27.9 | 0.7 | 5.1 | 13.0 | 21.8 | 34.5 | 20.2 |
| 27.9 to 29.7 | 1.0 | 6.0 | 14.1 | 25.4 | 40.9 | 22.4 |
| 29.7 to 31.6 | 1.1 | 5.5 | 12.7 | 23.6 | 38.1 | 20.4 |
| 31.6 to 33.4 | 0.6 | 3.2 | 7.4 | 15.2 | 21.4 | 12.1 |
| 33.4 to 35.3 | 0.1 | 0.7 | 1.3 | 2.5 | 3.5 | 2.1 |
| 39.0 to 40.9 | 0.1 | 6.5 | 16.6 | 32.9 | 44.8 | 26.5 |
| 40.9 to 42.7 | 0.6 | 11.8 | 32.0 | 52.0 | 83.9 | 46.1 |
| 42.7 to 44.6 | 0.7 | 12.7 | 29.5 | 58.9 | 86.6 | 47.2 |
| 44.6 to 46.4 | 1.1 | 13.2 | 35.6 | 64.3 | 98.9 | 52.1 |
| 46.4 to 48.3 | 1.1 | 11.1 | 33.8 | 58.7 | 87.8 | 46.5 |
| 48.3 to 50.2 | 0.9 | 7.8 | 23.8 | 42.1 | 60.4 | 32.3 |
| 50.2 to 52.0 | 0.9 | 7.6 | 21.0 | 33.5 | 54.2 | 27.7 |
| 52.0 to 53.9 | 1.3 | 6.8 | 20.9 | 36.9 | 56.0 | 28.3 |
| 53.9 to 55.7 | 1.4 | 7.1 | 19.1 | 36.7 | 50.3 | 26.2 |
| 55.7 to 57.6 | 1.4 | 5.9 | 17.3 | 32.5 | 44.2 | 22.9 |
| 57.6 to 59.4 | 1.5 | 6.2 | 15.7 | 29.9 | 43.0 | 21.6 |
| 59.4 to 61.3 | 1.8 | 6.9 | 15.5 | 32.4 | 48.3 | 23.2 |
| 61.3 to 63.2 | 1.1 | 4.2 | 10.4 | 22.0 | 32.8 | 15.4 |
| 63.2 to 65.0 | 1.5 | 5.9 | 14.4 | 23.0 | 38.6 | 18.3 |
| 65.0 to 66.9 | 1.8 | 7.9 | 18.3 | 30.0 | 43.0 | 22.2 |
| 66.9 to 68.7 | 1.1 | 4.3 | 11.3 | 19.4 | 30.6 | 14.5 |
| 68.7 to 70.6 | 0.3 | 1.0 | 3.5 | 4.6 | 8.6 | 3.9 |
| 70.6 to 72.5 | 0.1 | 0.6 | 1.6 | 2.6 | 4.0 | 1.9 |

These are the peaks of the mean spectrum at 20 K. A peak is a bin, 0.93 meV wide, that stands over three combined standard errors above the dip between it and any higher one. The search starts after the first bin that lies wholly above 0.1 THz, and at most the ten highest are listed.

| Energy (meV) | THz | S (fm² per meV and atom) | Standard error of S over ten batches of directions |
| --- | --- | --- | --- |
| 4.2 | 1.01 | 0.3744 | ±0.0044 |
| 14.4 | 3.48 | 0.0835 | ±0.0019 |
| 20.0 | 4.83 | 0.0375 | ±0.0010 |
| 29.3 | 7.08 | 0.0270 | ±0.0007 |
| 43.2 | 10.44 | 0.0510 | ±0.0012 |
| 45.1 | 10.89 | 0.0577 | ±0.0013 |
| 53.4 | 12.91 | 0.0332 | ±0.0010 |
| 56.2 | 13.59 | 0.0306 | ±0.0007 |
| 59.9 | 14.49 | 0.0284 | ±0.0006 |
| 65.5 | 15.83 | 0.0296 | ±0.0012 |

## Limits

As a test, six supercells were drawn from the harmonic phonons' own distribution of displacements, with zero-point motion. This is the rms force that the harmonic constants miss in them, as a share of the whole, at the first of 100, 300 and 600 K where it passes 40%. The test's supercell is smaller than the phonons', and has harmonic constants of its own. A large share need not shift an element's mean frequency much.

| T (K) | All atoms of ordering F1-1 | O | Na | Ag | In | Hg |
| --- | --- | --- | --- | --- | --- | --- |
| 300 | 28% | 22% | 26% | 43% | 22% | 51% |
| 600 | 43% | 31% | 37% | 67% | 31% | 60% |

| T (K) | All atoms of ordering F1-37 | Na | Ag | In | O | Hg |
| --- | --- | --- | --- | --- | --- | --- |
| 300 | 28% | 27% | 48% | 23% | 23% | 43% |
| 600 | 52% | 36% | 74% | 31% | 31% | 79% |

The bars cover the sampling alone. Incoherent scattering, absorption, scattering by several phonons and the modes' widths are left out, as is which Q and E an instrument can reach. In ordering F1-1 43% of the rms force at 600 K isn't harmonic, so its values at that temperature and above are rough. For Hg in ordering F1-1 51% of the rms force isn't harmonic at 300 K, so that element's motion is rough from there. In ordering F1-37 52% of the rms force at 600 K isn't harmonic, so its values at that temperature and above are rough. For Ag in ordering F1-37 48% of the rms force isn't harmonic at 300 K, so that element's motion is rough from there. No separate long-range electric term is added to the phonons, so the splitting of longitudinal from transverse optical modes is missing at Γ and rough near it. Neutrons are strongly absorbed by natural Hg and In, and that absorption is left out.
